# The electronic structure of NaTi3Al3Br4Cl18, state by state (part 1 of 2)

The nominal charges in NaTi3Al3Br4Cl18 are Na +1, Ti +4, Al +3, Br -1 and Cl -1. A search with a learned interatomic potential found its low states, of which a few were chosen to stand for the rest. The states were relaxed in DFT (VASP 6.6.1, r²SCAN+rVV10, PAW, a cutoff of 600 eV, no spin-orbit coupling and no U), keeping their symmetry. They were picked by the potential's energies, as the lowest states of the close polymorphs and of some unlike ones, with samples of the orderings, so some low states are left out. The relaxations used a coarser k-mesh than the final energies and bands. A structure is given by its space group, its conventional cell in Å and degrees, and one atom of each site, with its Wyckoff position and fractional coordinates. Wave vectors and meshes refer to the primitive cell that was calculated, which isn't always the one printed. An atom's neighbours are those within 1.2 times the distance of its nearest, with each distance scaled by the two atoms' covalent radii, and any within the sum of those radii.

F1-1, one ordering of polymorph F1, has 58 atoms in the cell that was calculated.
Its relaxation, from the learned potential's structure, with the volume in Å³/atom, the pressure in GPa, the largest force in eV/Å and the energy in meV/atom above the last step's:
29.892 +0.41 0.152 +0.39
30.494 +0.23 0.142 +0.55
29.999 +0.07 0.009 0.00
Relaxed:
P1; a 9.283, b 13.055, c 14.500, α 96.0, β 94.7, γ 92.0
Na 0.597 0.865 0.007
Na 0.599 0.364 0.009
Ti 0.117 0.468 0.502
Ti 0.625 0.239 0.635
Ti 0.527 0.763 0.286
Ti 0.117 0.967 0.504
Ti 0.623 0.738 0.634
Ti 0.540 0.274 0.288
Al 0.929 0.804 0.103
Al 0.005 0.421 0.883
Al 0.357 0.087 0.899
Al 0.932 0.296 0.100
Al 0.006 0.920 0.883
Al 0.357 0.586 0.895
Br 0.026 0.535 0.368
Br 0.027 0.300 0.496
Br 0.653 0.902 0.372
Br 0.043 0.066 0.633
Br 0.028 0.033 0.369
Br 0.027 0.799 0.499
Br 0.363 0.200 0.366
Br 0.043 0.565 0.632
Cl 0.783 0.447 0.889
Cl 0.408 0.489 0.780
Cl 0.690 0.147 0.513
Cl 0.396 0.247 0.893
Cl 0.101 0.862 0.013
Cl 0.426 0.813 0.156
Cl 0.435 0.538 0.026
Cl 0.788 0.702 0.011
Cl 0.677 0.644 0.251
Cl 0.391 0.233 0.634
Cl 0.351 0.471 0.509
Cl 0.052 0.739 0.207
Cl 0.720 0.176 0.758
Cl 0.701 0.397 0.633
Cl 0.360 0.704 0.364
Cl 0.068 0.328 0.770
Cl 0.815 0.937 0.144
Cl 0.109 0.080 0.898
Cl 0.784 0.945 0.886
Cl 0.411 0.990 0.784
Cl 0.685 0.646 0.510
Cl 0.397 0.746 0.890
Cl 0.101 0.363 0.013
Cl 0.432 0.326 0.162
Cl 0.433 0.039 0.030
Cl 0.650 0.402 0.376
Cl 0.789 0.199 0.005
Cl 0.695 0.159 0.250
Cl 0.389 0.733 0.634
Cl 0.352 0.970 0.512
Cl 0.063 0.224 0.196
Cl 0.720 0.675 0.756
Cl 0.701 0.897 0.633
Cl 0.070 0.828 0.770
Cl 0.819 0.426 0.150
Cl 0.109 0.580 0.897
Na has 6 Cl at 2.73–2.91 Å; Ti has 4 Br/Cl at 2.16–2.32 Å; Al has 4 Cl at 2.07–2.30 Å.
By those neighbours, no two Na share an anion; no two Ti share an anion; the Al polyhedra share corners with one another and form isolated groups. All the bonds between cations and anions together form isolated groups and sheets.

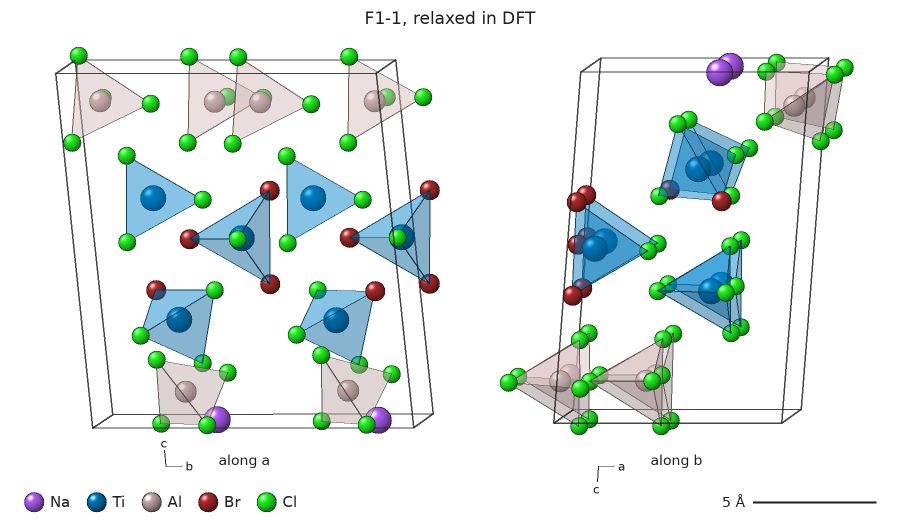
F1-1, relaxed in DFT, seen along a (left) and along b (right), with its conventional cell outlined. Polyhedra are drawn round Ti and Al, and the bonds of Na are left out.

Volume 30.00 Å³/atom. Energy 0.0 meV/atom above DFT's lowest, where the learned potential had 0.0 above its own lowest of these.
On the final k-mesh, 3×2×2, the largest force is 0.013 eV/Å.
The gap is 2.81 eV, and direct to within rounding.
The valence top lies at k = (0.000, 0.000, 0.000) in the calculated cell's axes, and is 98% Br p. Its inverse masses along x, y and z are 0.00, 0.93 and 0.01 per electron mass.
The conduction bottom lies at k = (0.333, 0.000, 0.500) in the calculated cell's axes, and is 89% Ti d, 7% Cl p and 4% Br p. Its inverse masses along x, y and z are 0.00, 0.20 and -0.01 per electron mass.
The relaxation and the bands in r²SCAN+rVV10 took 9495 s on 16 CPU cores (AMD EPYC).
In our DFT code, on that code's own k-mesh, r²SCAN without rVV10 gives a gap of 2.80 eV and the hybrid with 36.6% exact exchange 5.59 eV. That share is 1/ε∞, with ε∞ = 2.73 from r²SCAN's linear response for this state. Adding the shift gives 5.59 eV.
The density of states per eV and atom, smeared by 0.1 eV, against the energy in eV from the valence top. An orbital's share counts only what lies in the atoms' spheres. Energies with no states are left out. Columns: total, Cl p, Ti d, Br p.
-6.0: 0.04 0.01 0.00 0.00
-5.8: 0.27 0.07 0.00 0.00
-5.6: 0.04 0.01 0.00 0.00
-5.4: 0.03 0.01 0.00 0.00
-5.2: 0.27 0.07 0.00 0.00
-5.0: 0.05 0.01 0.00 0.00
-4.8: 0.08 0.02 0.00 0.00
-4.6: 0.24 0.07 0.00 0.00
-4.4: 0.02 0.01 0.00 0.00
-4.2: 0.01 0.00 0.00 0.00
-4.0: 0.22 0.07 0.00 0.00
-3.8: 0.37 0.12 0.00 0.00
-3.6: 0.35 0.12 0.00 0.00
-3.4: 0.52 0.17 0.01 0.00
-3.2: 0.90 0.30 0.02 0.01
-3.0: 1.13 0.37 0.05 0.03
-2.8: 1.50 0.49 0.10 0.04
-2.6: 1.39 0.44 0.10 0.06
-2.4: 1.50 0.44 0.09 0.12
-2.2: 1.56 0.45 0.08 0.15
-2.0: 1.30 0.36 0.06 0.17
-1.8: 1.33 0.37 0.07 0.18
-1.6: 1.37 0.44 0.05 0.12
-1.4: 1.45 0.48 0.04 0.13
-1.2: 1.59 0.54 0.03 0.14
-1.0: 1.72 0.59 0.02 0.17
-0.8: 1.62 0.54 0.02 0.20
-0.6: 0.91 0.25 0.01 0.20
-0.4: 0.58 0.07 0.01 0.27
-0.2: 0.32 0.02 0.00 0.18
0.0: 0.10 0.00 0.00 0.06
0.2: 0.01 0.00 0.00 0.01
2.6: 0.03 0.00 0.02 0.00
2.8: 0.50 0.03 0.34 0.02
3.0: 0.73 0.04 0.50 0.02
3.2: 0.76 0.03 0.51 0.04
3.4: 0.24 0.01 0.15 0.01
3.6: 0.90 0.06 0.53 0.04
3.8: 1.41 0.09 0.83 0.08
4.0: 0.59 0.04 0.35 0.03
4.2: 0.01 0.00 0.01 0.00
5.4: 0.01 0.00 0.00 0.00
5.6: 0.03 0.00 0.00 0.00
5.8: 0.11 0.01 0.00 0.00
6.0: 0.15 0.02 0.00 0.00
6.2: 0.18 0.02 0.00 0.00
6.4: 0.23 0.02 0.00 0.00
6.6: 0.28 0.03 0.00 0.00
6.8: 0.23 0.02 0.00 0.00
7.0: 0.36 0.03 0.00 0.00
7.2: 0.48 0.04 0.00 0.00
7.4: 0.41 0.03 0.00 0.00
7.6: 0.54 0.04 0.00 0.00
7.8: 0.58 0.04 0.00 0.00
8.0: 0.45 0.03 0.00 0.00
8.2: 0.45 0.03 0.00 0.00
8.4: 0.49 0.03 0.00 0.00

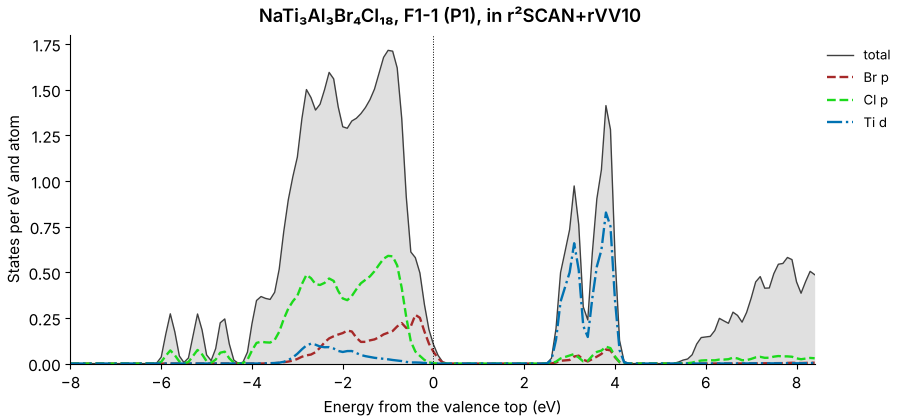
Density of states of F1-1, smeared by 0.1 eV. The gap on the k-mesh is 2.81 eV. The valence top has most weight on Br p, and the conduction bottom on Ti d. No bands along a path were calculated for this cell of 58 atoms.

F1-1070, an ordering of polymorph F1, has 58 atoms in the cell that was calculated.
Relaxed:
P1; a 9.287, b 12.999, c 14.580, α 95.6, β 94.0, γ 92.3
Na 0.602 0.866 0.016
Na 0.594 0.367 0.006
Ti 0.123 0.464 0.504
Ti 0.627 0.242 0.632
Ti 0.532 0.771 0.298
Ti 0.114 0.973 0.502
Ti 0.636 0.742 0.636
Ti 0.518 0.256 0.283
Al 0.932 0.789 0.100
Al 0.008 0.420 0.882
Al 0.354 0.087 0.892
Al 0.923 0.306 0.103
Al 0.004 0.920 0.883
Al 0.359 0.589 0.901
Br 0.030 0.529 0.371
Br 0.695 0.144 0.502
Br 0.415 0.845 0.175
Br 0.729 0.171 0.760
Br 0.703 0.644 0.505
Br 0.659 0.390 0.363
Br 0.387 0.739 0.635
Br 0.052 0.565 0.632
Cl 0.786 0.445 0.885
Cl 0.416 0.493 0.787
Cl 0.041 0.305 0.505
Cl 0.395 0.249 0.889
Cl 0.099 0.860 0.011
Cl 0.428 0.540 0.031
Cl 0.662 0.891 0.383
Cl 0.784 0.698 0.004
Cl 0.669 0.652 0.244
Cl 0.393 0.235 0.634
Cl 0.357 0.470 0.508
Cl 0.060 0.710 0.189
Cl 0.706 0.401 0.631
Cl 0.362 0.706 0.372
Cl 0.055 0.063 0.627
Cl 0.077 0.331 0.770
Cl 0.825 0.920 0.156
Cl 0.107 0.080 0.895
Cl 0.782 0.945 0.891
Cl 0.020 0.037 0.381
Cl 0.406 0.992 0.776
Cl 0.037 0.813 0.500
Cl 0.400 0.751 0.897
Cl 0.098 0.359 0.011
Cl 0.421 0.311 0.155
Cl 0.431 0.038 0.021
Cl 0.781 0.202 0.015
Cl 0.652 0.128 0.244
Cl 0.348 0.978 0.499
Cl 0.040 0.242 0.209
Cl 0.725 0.675 0.757
Cl 0.717 0.901 0.636
Cl 0.346 0.207 0.364
Cl 0.068 0.829 0.769
Cl 0.813 0.442 0.140
Cl 0.110 0.581 0.898
Na has 6 Br/Cl at 2.74–3.02 Å; Ti has 4 Br/Cl at 2.16–2.35 Å; Al has 4 Cl at 2.07–2.30 Å.
By those neighbours, no two Na share an anion; no two Ti share an anion; the Al polyhedra share corners with one another and form isolated groups. All the bonds between cations and anions together form isolated groups and sheets.
Volume 30.10 Å³/atom. Energy +1.7 meV/atom above DFT's lowest, where the learned potential had +2.0 above its own lowest of these.
On the final k-mesh, 3×2×2, the largest force is 0.024 eV/Å.
The gap is 2.99 eV, and direct to within 0.005 eV.
The valence top lies at k = (0.000, 0.000, 0.500) in the calculated cell's axes, and is 82% Br p and 16% Cl p. Its inverse masses along x, y and z are 0.07, 0.13 and 0.00 per electron mass.
The conduction bottom lies at k = (0.333, 0.000, 0.000) in the calculated cell's axes, and is 89% Ti d, 7% Cl p and 4% Br p. Its inverse masses along x, y and z are 0.00, 0.17 and 0.01 per electron mass.
The relaxation and the bands in r²SCAN+rVV10 took 14358 s on 16 CPU cores (AMD EPYC).
In our DFT code, on that code's own k-mesh, r²SCAN without rVV10 gives a gap of 2.99 eV and the hybrid with 36.6% exact exchange 5.84 eV. That share is 1/ε∞, with ε∞ = 2.73 from r²SCAN's linear response for F1-1, since this one's own ε∞ wasn't calculated. Adding the shift gives 5.84 eV.

F1-216, an ordering of polymorph F1, has 58 atoms in the cell that was calculated.
Its relaxation, from the learned potential's structure, with the volume in Å³/atom, the pressure in GPa, the largest force in eV/Å and the energy in meV/atom above the last step's:
30.082 +0.55 2.968 +20.40
30.688 +0.39 2.954 +20.65
30.072 +0.31 0.977 +2.98
30.104 +0.22 0.514 +1.07
30.100 +0.13 0.189 +0.16
30.040 +0.04 0.342 +0.52
30.035 +0.05 0.065 +0.03
30.014 +0.06 0.069 +0.04
30.017 +0.07 0.060 +0.01
30.006 +0.07 0.045 +0.01
30.008 +0.07 0.041 0.00
30.023 +0.06 0.046 +0.01
30.017 +0.07 0.027 0.00
Relaxed:
P1; a 9.297, b 13.010, c 14.526, α 95.8, β 94.5, γ 92.0
Na 0.598 0.868 0.009
Na 0.601 0.368 0.012
Ti 0.114 0.472 0.503
Ti 0.628 0.235 0.634
Ti 0.533 0.765 0.288
Ti 0.102 0.964 0.507
Ti 0.634 0.738 0.633
Ti 0.536 0.272 0.287
Al 0.930 0.801 0.102
Al 0.006 0.422 0.883
Al 0.357 0.089 0.900
Al 0.932 0.292 0.099
Al 0.007 0.922 0.882
Al 0.357 0.588 0.899
Br 0.021 0.543 0.373
Br 0.025 0.302 0.495
Br 0.380 0.232 0.637
Br 0.708 0.405 0.631
Br 0.009 0.029 0.373
Br 0.386 0.731 0.637
Br 0.351 0.967 0.507
Br 0.358 0.199 0.364
Cl 0.784 0.448 0.890
Cl 0.412 0.492 0.784
Cl 0.689 0.143 0.510
Cl 0.398 0.250 0.896
Cl 0.100 0.865 0.013
Cl 0.430 0.821 0.162
Cl 0.430 0.540 0.029
Cl 0.651 0.891 0.373
Cl 0.788 0.702 0.008
Cl 0.682 0.647 0.247
Cl 0.348 0.472 0.505
Cl 0.057 0.732 0.201
Cl 0.726 0.173 0.756
Cl 0.366 0.700 0.363
Cl 0.041 0.059 0.628
Cl 0.069 0.330 0.770
Cl 0.816 0.932 0.148
Cl 0.109 0.082 0.895
Cl 0.784 0.946 0.887
Cl 0.415 0.992 0.787
Cl 0.694 0.648 0.508
Cl 0.024 0.805 0.506
Cl 0.397 0.750 0.895
Cl 0.100 0.363 0.013
Cl 0.430 0.325 0.160
Cl 0.428 0.040 0.031
Cl 0.646 0.401 0.373
Cl 0.786 0.200 0.002
Cl 0.690 0.156 0.249
Cl 0.062 0.213 0.189
Cl 0.731 0.676 0.756
Cl 0.706 0.899 0.632
Cl 0.051 0.562 0.628
Cl 0.072 0.830 0.769
Cl 0.822 0.422 0.154
Cl 0.109 0.582 0.896
Na has 6 Cl at 2.73–2.91 Å; Ti has 4 Br/Cl at 2.16–2.32 Å; Al has 4 Cl at 2.07–2.30 Å.
By those neighbours, no two Na share an anion; no two Ti share an anion; the Al polyhedra share corners with one another and form isolated groups. All the bonds between cations and anions together form isolated groups and sheets.

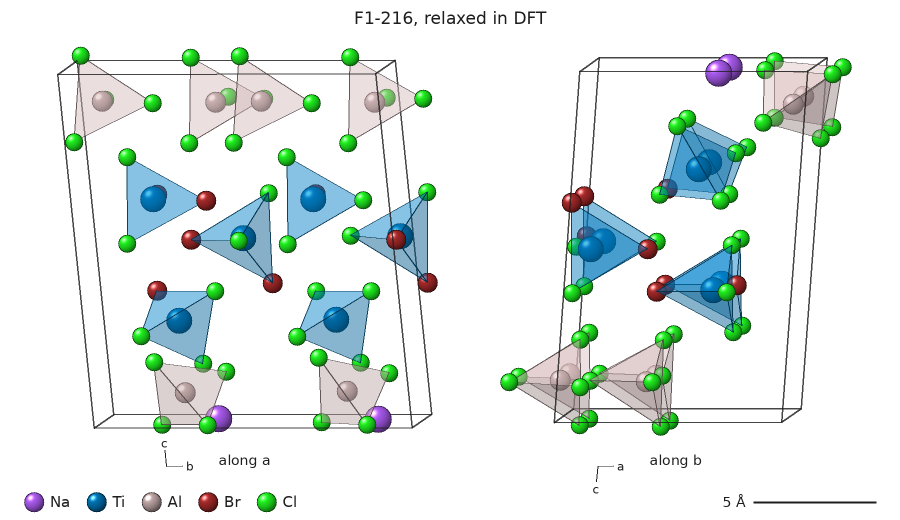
F1-216, relaxed in DFT, seen along a (left) and along b (right), with its conventional cell outlined. Polyhedra are drawn round Ti and Al, and the bonds of Na are left out.

Volume 30.02 Å³/atom. Energy +0.6 meV/atom above DFT's lowest, where the learned potential had +0.6 above its own lowest of these.
On the final k-mesh, 3×2×2, the largest force is 0.026 eV/Å.
The gap is 2.89 eV, and direct to within 0.005 eV.
The valence top lies at k = (0.000, 0.000, 0.000) in the calculated cell's axes, and is 85% Br p and 11% Cl p. Its inverse masses along x, y and z are 0.16, 0.21 and 0.01 per electron mass.
The conduction bottom lies at k = (0.333, 0.000, 0.000) in the calculated cell's axes, and is 90% Ti d and 9% Cl p. Its inverse masses along x, y and z are 0.01, 0.15 and 0.01 per electron mass.
The relaxation and the bands in r²SCAN+rVV10 took 16252 s on 16 CPU cores (AMD EPYC).
In our DFT code, on that code's own k-mesh, r²SCAN without rVV10 gives a gap of 2.88 eV and the hybrid with 36.6% exact exchange 5.72 eV. That share is 1/ε∞, with ε∞ = 2.73 from r²SCAN's linear response for F1-1, since this one's own ε∞ wasn't calculated. Adding the shift gives 5.72 eV.
The density of states per eV and atom, smeared by 0.1 eV, against the energy in eV from the valence top. An orbital's share counts only what lies in the atoms' spheres. Energies with no states are left out. Columns: total, Ti d, Cl p, Br p.
-5.8: 0.13 0.00 0.04 0.00
-5.6: 0.20 0.00 0.05 0.00
-5.4: 0.01 0.00 0.00 0.00
-5.2: 0.13 0.00 0.04 0.00
-5.0: 0.20 0.00 0.06 0.00
-4.8: 0.01 0.00 0.00 0.00
-4.6: 0.20 0.00 0.05 0.00
-4.4: 0.13 0.00 0.04 0.00
-4.0: 0.05 0.00 0.02 0.00
-3.8: 0.34 0.00 0.11 0.00
-3.6: 0.36 0.00 0.12 0.00
-3.4: 0.40 0.00 0.13 0.00
-3.2: 0.71 0.01 0.24 0.00
-3.0: 1.01 0.04 0.34 0.01
-2.8: 1.30 0.07 0.42 0.03
-2.6: 1.39 0.09 0.45 0.04
-2.4: 1.52 0.11 0.46 0.10
-2.2: 1.45 0.08 0.43 0.12
-2.0: 1.45 0.08 0.41 0.17
-1.8: 1.39 0.08 0.37 0.20
-1.6: 1.43 0.06 0.43 0.15
-1.4: 1.40 0.04 0.46 0.12
-1.2: 1.53 0.03 0.54 0.11
-1.0: 1.67 0.02 0.60 0.13
-0.8: 1.41 0.01 0.51 0.11
-0.6: 1.23 0.01 0.38 0.20
-0.4: 0.81 0.01 0.15 0.28
-0.2: 0.61 0.01 0.07 0.28
0.0: 0.27 0.00 0.02 0.14
0.2: 0.01 0.00 0.00 0.01
2.8: 0.24 0.16 0.02 0.00
3.0: 0.50 0.34 0.03 0.01
3.2: 0.96 0.65 0.04 0.05
3.4: 0.39 0.26 0.02 0.02
3.6: 0.60 0.35 0.05 0.01
3.8: 0.97 0.57 0.07 0.05
4.0: 1.34 0.79 0.08 0.09
4.2: 0.17 0.10 0.01 0.01
5.6: 0.02 0.00 0.00 0.00
5.8: 0.05 0.00 0.00 0.00
6.0: 0.14 0.00 0.02 0.00
6.2: 0.15 0.00 0.02 0.00
6.4: 0.24 0.00 0.02 0.00
6.6: 0.21 0.00 0.02 0.00
6.8: 0.27 0.00 0.03 0.00
7.0: 0.26 0.00 0.02 0.00
7.2: 0.42 0.00 0.03 0.00
7.4: 0.44 0.00 0.03 0.00
7.6: 0.46 0.00 0.04 0.00
7.8: 0.57 0.00 0.04 0.00
8.0: 0.57 0.00 0.04 0.00
8.2: 0.39 0.00 0.02 0.00
8.4: 0.50 0.00 0.03 0.00

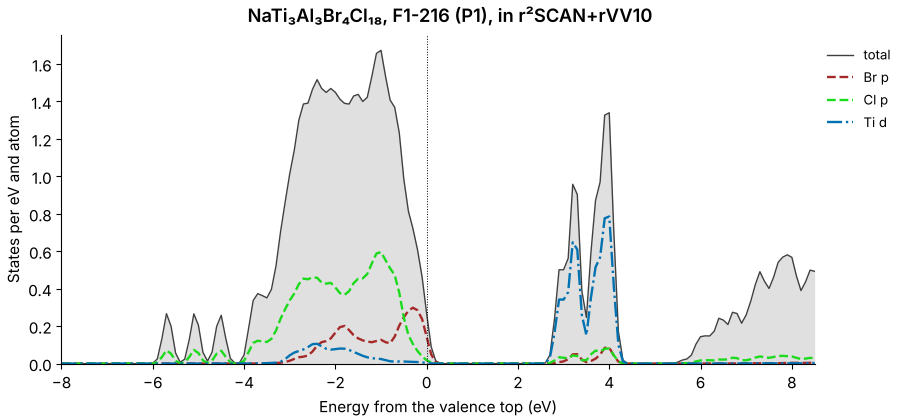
Density of states of F1-216, smeared by 0.1 eV. The gap on the k-mesh is 2.89 eV. The valence top has most weight on Br p, and the conduction bottom on Ti d. No bands along a path were calculated for this cell of 58 atoms.

F1-383, an ordering of polymorph F1, has 58 atoms in the cell that was calculated.
Its relaxation, from the learned potential's structure, with the volume in Å³/atom, the pressure in GPa, the largest force in eV/Å and the energy in meV/atom above the last step's:
30.082 +0.58 3.004 +22.02
30.688 +0.40 2.986 +22.25
30.051 +0.32 0.579 +1.13
30.209 +0.11 0.318 +0.74
30.157 0.00 0.134 +0.12
30.100 +0.06 0.129 +0.09
30.096 +0.09 0.124 +0.06
30.097 +0.07 0.077 +0.05
30.094 +0.05 0.044 -0.01
30.069 +0.07 0.036 0.00
Relaxed:
P1; a 9.283, b 13.075, c 14.500, α 95.6, β 94.7, γ 91.9
Na 0.594 0.866 0.007
Na 0.600 0.364 0.013
Ti 0.115 0.473 0.499
Ti 0.630 0.236 0.635
Ti 0.524 0.761 0.284
Ti 0.120 0.970 0.505
Ti 0.622 0.738 0.637
Ti 0.536 0.269 0.290
Al 0.927 0.803 0.103
Al 0.004 0.421 0.884
Al 0.356 0.088 0.900
Al 0.935 0.294 0.102
Al 0.005 0.921 0.883
Al 0.355 0.586 0.895
Br 0.026 0.305 0.493
Br 0.652 0.899 0.368
Br 0.381 0.234 0.634
Br 0.711 0.406 0.634
Br 0.028 0.035 0.370
Br 0.691 0.642 0.505
Br 0.032 0.802 0.500
Br 0.706 0.905 0.634
Cl 0.782 0.447 0.892
Cl 0.022 0.540 0.378
Cl 0.407 0.491 0.780
Cl 0.694 0.147 0.510
Cl 0.397 0.248 0.896
Cl 0.099 0.861 0.013
Cl 0.423 0.813 0.155
Cl 0.431 0.536 0.025
Cl 0.785 0.702 0.010
Cl 0.670 0.641 0.247
Cl 0.349 0.474 0.498
Cl 0.049 0.736 0.206
Cl 0.725 0.174 0.758
Cl 0.355 0.705 0.363
Cl 0.051 0.062 0.626
Cl 0.066 0.329 0.771
Cl 0.814 0.936 0.144
Cl 0.108 0.080 0.897
Cl 0.783 0.947 0.888
Cl 0.411 0.991 0.787
Cl 0.394 0.746 0.891
Cl 0.102 0.364 0.015
Cl 0.430 0.325 0.164
Cl 0.429 0.039 0.032
Cl 0.653 0.395 0.375
Cl 0.790 0.200 0.007
Cl 0.687 0.153 0.249
Cl 0.388 0.732 0.635
Cl 0.354 0.971 0.510
Cl 0.066 0.219 0.196
Cl 0.721 0.675 0.760
Cl 0.370 0.203 0.365
Cl 0.057 0.561 0.625
Cl 0.069 0.830 0.769
Cl 0.822 0.423 0.155
Cl 0.107 0.580 0.895
Na has 6 Cl at 2.73–2.90 Å; Ti has 4 Br/Cl at 2.16–2.32 Å; Al has 4 Cl at 2.07–2.30 Å.
By those neighbours, no two Na share an anion; no two Ti share an anion; the Al polyhedra share corners with one another and form isolated groups. All the bonds between cations and anions together form isolated groups and sheets.

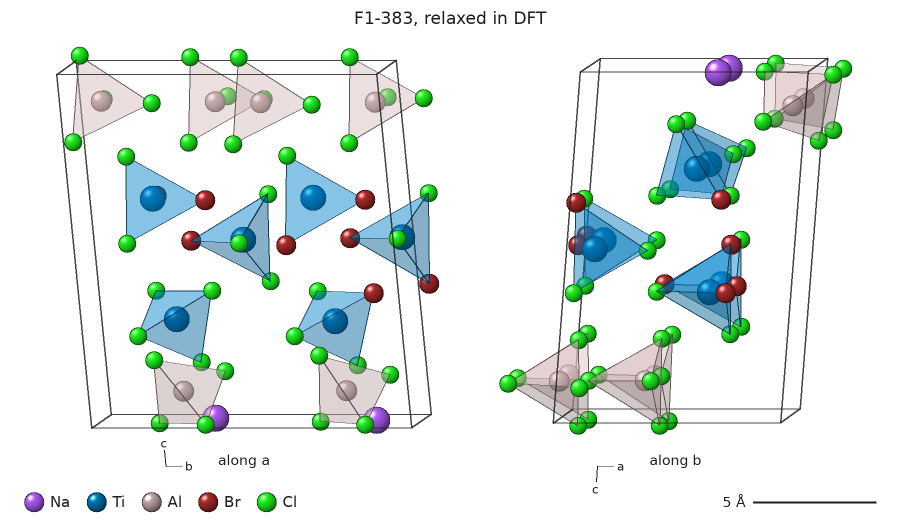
F1-383, relaxed in DFT, seen along a (left) and along b (right), with its conventional cell outlined. Polyhedra are drawn round Ti and Al, and the bonds of Na are left out.

Volume 30.07 Å³/atom. Energy +1.0 meV/atom above DFT's lowest, where the learned potential had +0.8 above its own lowest of these.
On the final k-mesh, 3×2×2, the largest force is 0.036 eV/Å.
The gap is 2.94 eV, and direct to within 0.005 eV.
The valence top lies at k = (0.000, 0.000, 0.000) in the calculated cell's axes, and is 85% Br p and 13% Cl p. Its inverse masses along x, y and z are 0.07, 0.12 and 0.01 per electron mass.
The conduction bottom lies at k = (0.333, 0.000, 0.000) in the calculated cell's axes, and is 90% Ti d and 9% Cl p. Its inverse masses along x, y and z are 0.01, 0.16 and 0.01 per electron mass.
The relaxation and the bands in r²SCAN+rVV10 took 14587 s on 16 CPU cores (AMD EPYC).
In our DFT code, on that code's own k-mesh, r²SCAN without rVV10 gives a gap of 2.94 eV and the hybrid with 36.6% exact exchange 5.78 eV. That share is 1/ε∞, with ε∞ = 2.73 from r²SCAN's linear response for F1-1, since this one's own ε∞ wasn't calculated. Adding the shift gives 5.78 eV.
The density of states per eV and atom, smeared by 0.1 eV, against the energy in eV from the valence top. An orbital's share counts only what lies in the atoms' spheres. Energies with no states are left out. Columns: total, Ti d, Cl p, Br p.
-5.8: 0.04 0.00 0.01 0.00
-5.6: 0.27 0.00 0.07 0.00
-5.4: 0.04 0.00 0.01 0.00
-5.2: 0.04 0.00 0.01 0.00
-5.0: 0.27 0.00 0.08 0.00
-4.8: 0.04 0.00 0.01 0.00
-4.6: 0.10 0.00 0.03 0.00
-4.4: 0.23 0.00 0.06 0.00
-4.2: 0.01 0.00 0.00 0.00
-4.0: 0.01 0.00 0.00 0.00
-3.8: 0.24 0.00 0.08 0.00
-3.6: 0.36 0.00 0.12 0.00
-3.4: 0.37 0.00 0.12 0.00
-3.2: 0.58 0.01 0.19 0.00
-3.0: 0.89 0.03 0.30 0.01
-2.8: 1.30 0.07 0.42 0.04
-2.6: 1.36 0.08 0.44 0.04
-2.4: 1.43 0.10 0.45 0.07
-2.2: 1.51 0.09 0.44 0.13
-2.0: 1.51 0.08 0.44 0.15
-1.8: 1.37 0.08 0.36 0.19
-1.6: 1.37 0.07 0.39 0.18
-1.4: 1.42 0.05 0.45 0.13
-1.2: 1.49 0.03 0.51 0.11
-1.0: 1.61 0.02 0.58 0.11
-0.8: 1.44 0.01 0.53 0.10
-0.6: 1.37 0.01 0.45 0.17
-0.4: 0.96 0.01 0.21 0.28
-0.2: 0.74 0.01 0.10 0.33
0.0: 0.35 0.00 0.03 0.18
0.2: 0.02 0.00 0.00 0.01
2.8: 0.10 0.07 0.01 0.00
3.0: 0.53 0.36 0.04 0.01
3.2: 0.76 0.52 0.04 0.04
3.4: 0.65 0.44 0.03 0.04
3.6: 0.36 0.21 0.03 0.01
3.8: 0.90 0.53 0.07 0.03
4.0: 1.44 0.85 0.09 0.09
4.2: 0.41 0.24 0.03 0.03
5.6: 0.01 0.00 0.00 0.00
5.8: 0.03 0.00 0.00 0.00
6.0: 0.12 0.00 0.01 0.00
6.2: 0.15 0.00 0.02 0.00
6.4: 0.19 0.00 0.02 0.00
6.6: 0.22 0.00 0.02 0.00
6.8: 0.29 0.00 0.03 0.00
7.0: 0.22 0.00 0.02 0.00
7.2: 0.36 0.00 0.03 0.00
7.4: 0.48 0.00 0.04 0.00
7.6: 0.41 0.00 0.03 0.00
7.8: 0.56 0.00 0.04 0.00
8.0: 0.60 0.00 0.04 0.00
8.2: 0.42 0.00 0.03 0.00
8.4: 0.46 0.00 0.03 0.00
8.6: 0.48 0.00 0.03 0.00

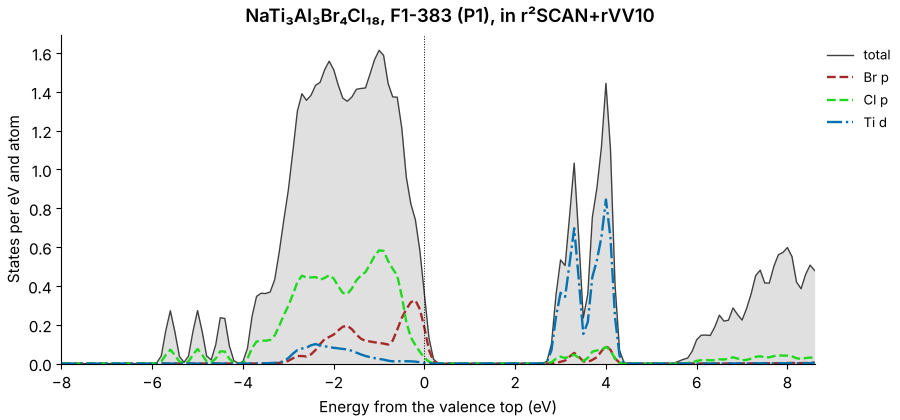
Density of states of F1-383, smeared by 0.1 eV. The gap on the k-mesh is 2.94 eV. The valence top has most weight on Br p, and the conduction bottom on Ti d. No bands along a path were calculated for this cell of 58 atoms.

F1-533, an ordering of polymorph F1, has 58 atoms in the cell that was calculated.
Its relaxation, from the learned potential's structure, with the volume in Å³/atom, the pressure in GPa, the largest force in eV/Å and the energy in meV/atom above the last step's:
30.082 +0.56 2.774 +20.28
30.688 +0.38 2.757 +20.52
30.092 +0.31 0.928 +3.09
30.114 +0.17 0.504 +1.08
30.142 +0.05 0.291 +0.44
30.028 +0.04 0.264 +0.48
30.034 +0.09 0.223 +0.14
30.062 +0.07 0.111 +0.06
30.057 +0.06 0.111 +0.03
30.031 +0.06 0.033 0.00
Relaxed:
P1; a 9.303, b 13.025, c 14.519, α 96.1, β 94.7, γ 92.0
Na 0.600 0.868 0.010
Na 0.602 0.366 0.014
Ti 0.110 0.467 0.496
Ti 0.626 0.239 0.630
Ti 0.539 0.770 0.287
Ti 0.109 0.971 0.497
Ti 0.628 0.739 0.630
Ti 0.534 0.268 0.290
Al 0.932 0.800 0.102
Al 0.007 0.420 0.887
Al 0.357 0.089 0.900
Al 0.934 0.297 0.106
Al 0.006 0.922 0.883
Al 0.357 0.587 0.901
Br 0.018 0.299 0.489
Br 0.378 0.234 0.633
Br 0.730 0.169 0.759
Br 0.358 0.697 0.361
Br 0.020 0.801 0.489
Br 0.380 0.737 0.633
Br 0.730 0.671 0.759
Br 0.047 0.562 0.630
Cl 0.785 0.444 0.892
Cl 0.021 0.535 0.374
Cl 0.409 0.490 0.786
Cl 0.685 0.147 0.506
Cl 0.398 0.250 0.897
Cl 0.100 0.863 0.012
Cl 0.435 0.822 0.159
Cl 0.434 0.539 0.031
Cl 0.648 0.900 0.374
Cl 0.786 0.701 0.009
Cl 0.694 0.655 0.250
Cl 0.344 0.469 0.499
Cl 0.061 0.728 0.198
Cl 0.703 0.398 0.631
Cl 0.044 0.059 0.622
Cl 0.071 0.329 0.772
Cl 0.821 0.931 0.151
Cl 0.109 0.082 0.898
Cl 0.784 0.946 0.888
Cl 0.021 0.036 0.374
Cl 0.411 0.991 0.786
Cl 0.688 0.645 0.506
Cl 0.395 0.748 0.896
Cl 0.101 0.361 0.016
Cl 0.431 0.323 0.163
Cl 0.430 0.040 0.031
Cl 0.648 0.397 0.376
Cl 0.788 0.199 0.012
Cl 0.686 0.152 0.251
Cl 0.343 0.972 0.500
Cl 0.062 0.225 0.202
Cl 0.707 0.898 0.629
Cl 0.365 0.203 0.363
Cl 0.071 0.833 0.768
Cl 0.822 0.428 0.155
Cl 0.109 0.580 0.901
Na has 6 Cl at 2.74–2.88 Å; Ti has 4 Br/Cl at 2.16–2.32 Å; Al has 4 Cl at 2.07–2.31 Å.
By those neighbours, no two Na share an anion; no two Ti share an anion; the Al polyhedra share corners with one another and form isolated groups. All the bonds between cations and anions together form isolated groups and sheets.

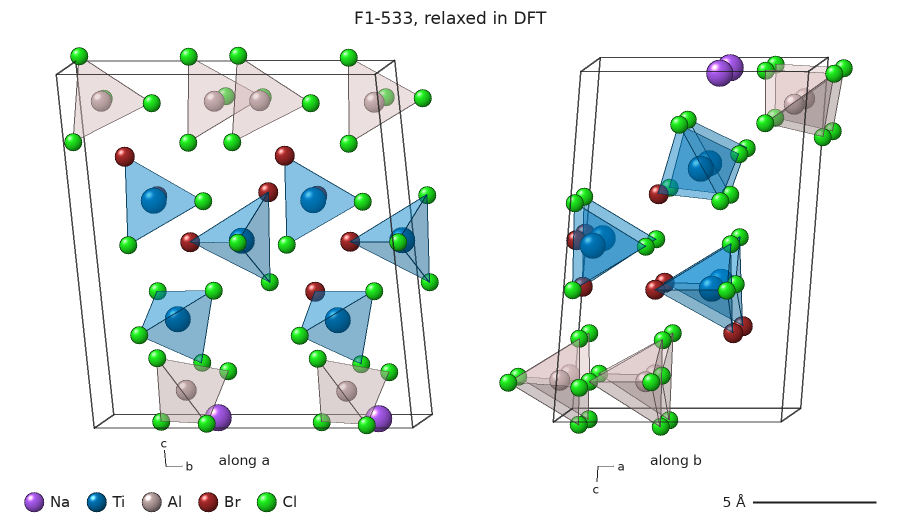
F1-533, relaxed in DFT, seen along a (left) and along b (right), with its conventional cell outlined. Polyhedra are drawn round Ti and Al, and the bonds of Na are left out.

Volume 30.03 Å³/atom. Energy +1.1 meV/atom above DFT's lowest, where the learned potential had +1.0 above its own lowest of these.
On the final k-mesh, 3×2×2, the largest force is 0.031 eV/Å.
The gap is 2.96 eV, and direct.
The valence top lies at k = (0.333, 0.000, 0.000) in the calculated cell's axes, and is 83% Br p and 15% Cl p. Its inverse masses along x, y and z are 0.09, 0.17 and 0.00 per electron mass.
The conduction bottom lies at k = (0.333, 0.000, 0.000) in the calculated cell's axes, and is 90% Ti d and 9% Cl p. Its inverse masses along x, y and z are 0.01, 0.14 and 0.01 per electron mass.
The relaxation and the bands in r²SCAN+rVV10 took 19860 s on 16 CPU cores (Intel(R) Xeon(R) Processor @ 2.80GHz).
In our DFT code, on that code's own k-mesh, r²SCAN without rVV10 gives a gap of 2.94 eV and the hybrid with 36.6% exact exchange 5.79 eV. That share is 1/ε∞, with ε∞ = 2.73 from r²SCAN's linear response for F1-1, since this one's own ε∞ wasn't calculated. Adding the shift gives 5.81 eV.
The density of states per eV and atom, smeared by 0.1 eV, against the energy in eV from the valence top. An orbital's share counts only what lies in the atoms' spheres. Energies with no states are left out. Columns: total, Ti d, Cl p, Br p.
-5.8: 0.07 0.00 0.02 0.00
-5.6: 0.26 0.00 0.07 0.00
-5.4: 0.02 0.00 0.01 0.00
-5.2: 0.06 0.00 0.02 0.00
-5.0: 0.27 0.00 0.07 0.00
-4.8: 0.03 0.00 0.01 0.00
-4.6: 0.11 0.00 0.03 0.00
-4.4: 0.22 0.00 0.06 0.00
-4.2: 0.01 0.00 0.00 0.00
-4.0: 0.02 0.00 0.01 0.00
-3.8: 0.28 0.00 0.09 0.00
-3.6: 0.37 0.00 0.12 0.00
-3.4: 0.36 0.00 0.12 0.00
-3.2: 0.59 0.01 0.20 0.00
-3.0: 0.93 0.03 0.31 0.01
-2.8: 1.14 0.06 0.38 0.03
-2.6: 1.40 0.08 0.45 0.04
-2.4: 1.45 0.11 0.45 0.08
-2.2: 1.51 0.09 0.45 0.12
-2.0: 1.53 0.08 0.44 0.15
-1.8: 1.36 0.08 0.36 0.20
-1.6: 1.43 0.07 0.41 0.17
-1.4: 1.50 0.05 0.48 0.13
-1.2: 1.42 0.03 0.50 0.10
-1.0: 1.59 0.02 0.59 0.09
-0.8: 1.48 0.02 0.53 0.12
-0.6: 1.27 0.01 0.42 0.16
-0.4: 0.93 0.01 0.18 0.30
-0.2: 0.81 0.01 0.12 0.34
0.0: 0.36 0.00 0.04 0.17
0.2: 0.02 0.00 0.00 0.01
2.8: 0.08 0.05 0.01 0.00
3.0: 0.54 0.37 0.04 0.01
3.2: 0.73 0.49 0.03 0.03
3.4: 0.70 0.47 0.03 0.04
3.6: 0.30 0.18 0.02 0.01
3.8: 0.96 0.57 0.07 0.03
4.0: 1.37 0.80 0.08 0.09
4.2: 0.47 0.28 0.03 0.03
4.4: 0.01 0.00 0.00 0.00
5.6: 0.01 0.00 0.00 0.00
5.8: 0.03 0.00 0.00 0.00
6.0: 0.13 0.00 0.01 0.00
6.2: 0.15 0.00 0.02 0.00
6.4: 0.22 0.00 0.02 0.00
6.6: 0.21 0.00 0.02 0.00
6.8: 0.28 0.00 0.03 0.00
7.0: 0.22 0.00 0.02 0.00
7.2: 0.38 0.00 0.03 0.00
7.4: 0.46 0.00 0.04 0.00
7.6: 0.43 0.00 0.03 0.00
7.8: 0.55 0.00 0.04 0.00
8.0: 0.58 0.00 0.04 0.00
8.2: 0.42 0.00 0.03 0.00
8.4: 0.46 0.00 0.03 0.00
8.6: 0.46 0.00 0.03 0.00

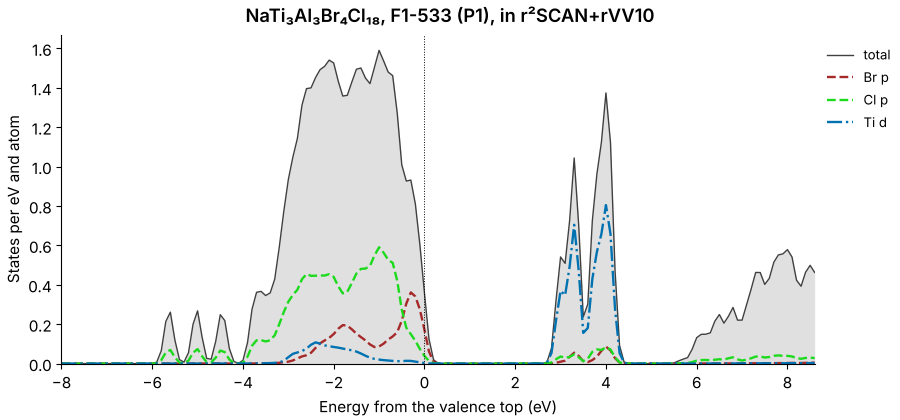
Density of states of F1-533, smeared by 0.1 eV. The gap on the k-mesh is 2.96 eV. The valence top has most weight on Br p, and the conduction bottom on Ti d. No bands along a path were calculated for this cell of 58 atoms.

F1-804, an ordering of polymorph F1, has 58 atoms in the cell that was calculated.
Relaxed:
P1; a 9.296, b 13.024, c 14.560, α 95.4, β 94.7, γ 92.1
Na 0.598 0.865 0.009
Na 0.600 0.364 0.014
Ti 0.112 0.470 0.498
Ti 0.631 0.243 0.637
Ti 0.528 0.759 0.284
Ti 0.113 0.970 0.500
Ti 0.629 0.739 0.630
Ti 0.528 0.266 0.288
Al 0.930 0.803 0.104
Al 0.004 0.418 0.885
Al 0.357 0.088 0.900
Al 0.932 0.292 0.102
Al 0.007 0.921 0.884
Al 0.355 0.585 0.898
Br 0.701 0.148 0.507
Br 0.657 0.896 0.369
Br 0.381 0.235 0.633
Br 0.655 0.402 0.376
Br 0.380 0.736 0.631
Br 0.728 0.670 0.761
Br 0.711 0.909 0.632
Br 0.046 0.565 0.630
Cl 0.783 0.444 0.892
Cl 0.023 0.538 0.376
Cl 0.406 0.490 0.783
Cl 0.031 0.310 0.494
Cl 0.398 0.249 0.896
Cl 0.101 0.859 0.012
Cl 0.427 0.812 0.156
Cl 0.432 0.536 0.028
Cl 0.787 0.701 0.015
Cl 0.675 0.640 0.248
Cl 0.346 0.473 0.502
Cl 0.054 0.737 0.208
Cl 0.723 0.178 0.760
Cl 0.705 0.403 0.636
Cl 0.360 0.700 0.362
Cl 0.056 0.060 0.625
Cl 0.066 0.328 0.770
Cl 0.820 0.937 0.145
Cl 0.109 0.081 0.898
Cl 0.785 0.945 0.888
Cl 0.021 0.038 0.379
Cl 0.413 0.992 0.786
Cl 0.692 0.650 0.507
Cl 0.030 0.812 0.496
Cl 0.395 0.746 0.893
Cl 0.101 0.357 0.013
Cl 0.425 0.323 0.162
Cl 0.430 0.038 0.030
Cl 0.785 0.197 0.008
Cl 0.677 0.149 0.248
Cl 0.346 0.972 0.499
Cl 0.059 0.217 0.197
Cl 0.360 0.203 0.364
Cl 0.073 0.832 0.770
Cl 0.824 0.424 0.152
Cl 0.107 0.578 0.898
Na has 6 Cl at 2.74–2.89 Å; Ti has 4 Br/Cl at 2.16–2.33 Å; Al has 4 Cl at 2.08–2.30 Å.
By those neighbours, no two Na share an anion; no two Ti share an anion; the Al polyhedra share corners with one another and form isolated groups. All the bonds between cations and anions together form isolated groups and sheets.
Volume 30.13 Å³/atom. Energy +1.6 meV/atom above DFT's lowest, where the learned potential had +1.4 above its own lowest of these.
On the final k-mesh, 3×2×2, the largest force is 0.023 eV/Å.
The gap is 2.91 eV, and direct.
The valence top lies at k = (0.333, 0.000, 0.000) in the calculated cell's axes, and is 90% Br p and 9% Cl p. Its inverse masses along x, y and z are -0.01, 0.01 and 0.05 per electron mass.
The conduction bottom lies at k = (0.333, 0.000, 0.000) in the calculated cell's axes, and is 89% Ti d, 7% Cl p and 4% Br p. Its inverse masses along x, y and z are 0.01, 0.23 and 0.01 per electron mass.
The relaxation and the bands in r²SCAN+rVV10 took 15069 s on 16 CPU cores (AMD EPYC).
In our DFT code, on that code's own k-mesh, r²SCAN without rVV10 gives a gap of 2.90 eV and the hybrid with 36.6% exact exchange 5.72 eV. That share is 1/ε∞, with ε∞ = 2.73 from r²SCAN's linear response for F1-1, since this one's own ε∞ wasn't calculated. Adding the shift gives 5.73 eV.

F1-SQS, a special quasirandom structure of polymorph F1, has 58 atoms in the cell that was calculated.
Relaxed:
P1; a 9.333, b 12.982, c 14.591, α 95.7, β 94.1, γ 92.5
Na 0.598 0.851 0.016
Na 0.599 0.368 0.007
Ti 0.115 0.469 0.503
Ti 0.632 0.239 0.631
Ti 0.528 0.765 0.300
Ti 0.115 0.970 0.503
Ti 0.628 0.737 0.628
Ti 0.526 0.261 0.294
Al 0.930 0.794 0.104
Al 0.006 0.418 0.881
Al 0.355 0.090 0.891
Al 0.927 0.306 0.104
Al 0.007 0.921 0.883
Al 0.353 0.589 0.894
Br 0.410 0.487 0.771
Br 0.410 0.828 0.171
Br 0.771 0.949 0.887
Br 0.417 0.325 0.163
Br 0.436 0.040 0.031
Br 0.667 0.394 0.377
Br 0.734 0.670 0.756
Br 0.710 0.908 0.628
Cl 0.784 0.442 0.885
Cl 0.027 0.533 0.380
Cl 0.697 0.147 0.509
Cl 0.034 0.310 0.501
Cl 0.397 0.252 0.888
Cl 0.097 0.860 0.013
Cl 0.429 0.541 0.024
Cl 0.657 0.891 0.377
Cl 0.789 0.693 0.010
Cl 0.665 0.644 0.250
Cl 0.399 0.233 0.629
Cl 0.348 0.472 0.504
Cl 0.053 0.722 0.202
Cl 0.723 0.177 0.754
Cl 0.712 0.398 0.630
Cl 0.359 0.705 0.377
Cl 0.058 0.064 0.627
Cl 0.068 0.327 0.768
Cl 0.817 0.924 0.152
Cl 0.109 0.082 0.895
Cl 0.021 0.033 0.381
Cl 0.405 0.995 0.775
Cl 0.692 0.648 0.504
Cl 0.036 0.810 0.503
Cl 0.395 0.751 0.891
Cl 0.099 0.360 0.010
Cl 0.784 0.204 0.013
Cl 0.661 0.136 0.251
Cl 0.396 0.733 0.632
Cl 0.347 0.974 0.501
Cl 0.044 0.239 0.208
Cl 0.356 0.206 0.373
Cl 0.052 0.562 0.625
Cl 0.076 0.830 0.771
Cl 0.820 0.442 0.143
Cl 0.107 0.580 0.895
Na has 6 Br/Cl at 2.72–3.02 Å; Ti has 4 Br/Cl at 2.16–2.35 Å; Al has 4 Br/Cl at 2.07–2.31 Å.
By those neighbours, no two Na share an anion; no two Ti share an anion; the Al polyhedra share corners with one another and form isolated groups. All the bonds between cations and anions together form isolated groups and sheets.
Volume 30.21 Å³/atom. Energy +7.1 meV/atom above DFT's lowest, where the learned potential had +8.8 above its own lowest of these.
On the final k-mesh, 3×2×2, the largest force is 0.011 eV/Å.
The gap is 2.78 eV, and direct to within 0.005 eV.
The valence top lies at k = (0.000, 0.000, 0.500) in the calculated cell's axes, and is 87% Br p and 11% Cl p. Its inverse masses along x, y and z are 0.15, 0.12 and 0.02 per electron mass.
The conduction bottom lies at k = (0.333, 0.000, 0.000) in the calculated cell's axes, and is 88% Ti d, 6% Cl p and 4% Br p. Its inverse masses along x, y and z are 0.01, 0.17 and 0.00 per electron mass.
The relaxation and the bands in r²SCAN+rVV10 took 4684 s on 16 CPU cores (AMD EPYC).
In our DFT code, on that code's own k-mesh, r²SCAN without rVV10 gives a gap of 2.78 eV and the hybrid with 36.6% exact exchange 5.64 eV. That share is 1/ε∞, with ε∞ = 2.73 from r²SCAN's linear response for F1-1. Adding the shift gives 5.64 eV.

F2-1, one ordering of polymorph F2, has 58 atoms in the cell that was calculated.
Its relaxation, from the learned potential's structure, with the volume in Å³/atom, the pressure in GPa, the largest force in eV/Å and the energy in meV/atom above the last step's:
29.839 +0.41 0.154 +0.41
30.439 +0.24 0.146 +0.61
29.912 +0.06 0.017 0.00
Relaxed:
P1; a 6.490, b 16.526, c 17.964, α 64.7, β 86.7, γ 85.0
Na 0.269 0.315 0.702
Na 0.302 0.804 0.200
Ti 0.065 0.311 0.192
Ti 0.522 0.638 0.003
Ti 0.474 0.419 0.868
Ti 0.026 0.817 0.701
Ti 0.515 0.129 0.505
Ti 0.339 0.868 0.421
Al 0.442 0.523 0.575
Al 0.176 0.444 0.436
Al 0.853 0.624 0.266
Al 0.365 0.024 0.088
Al 0.142 0.952 0.939
Al 0.816 0.133 0.768
Br 0.926 0.198 0.171
Br 0.401 0.264 0.235
Br 0.197 0.520 0.858
Br 0.623 0.370 0.995
Br 0.871 0.339 0.292
Br 0.365 0.771 0.740
Br 0.205 0.015 0.353
Br 0.072 0.773 0.475
Cl 0.096 0.840 0.052
Cl 0.035 0.592 0.182
Cl 0.704 0.613 0.908
Cl 0.531 0.645 0.245
Cl 0.251 0.066 0.957
Cl 0.365 0.300 0.860
Cl 0.922 0.236 0.794
Cl 0.614 0.398 0.606
Cl 0.702 0.479 0.771
Cl 0.541 0.517 0.118
Cl 0.065 0.433 0.077
Cl 0.476 0.140 0.084
Cl 0.645 0.748 0.018
Cl 0.202 0.672 0.966
Cl 0.356 0.418 0.349
Cl 0.179 0.503 0.655
Cl 0.857 0.501 0.391
Cl 0.122 0.337 0.551
Cl 0.887 0.708 0.690
Cl 0.005 0.100 0.685
Cl 0.697 0.094 0.416
Cl 0.494 0.153 0.745
Cl 0.301 0.559 0.449
Cl 0.514 0.830 0.331
Cl 0.969 0.725 0.293
Cl 0.592 0.917 0.104
Cl 0.513 0.015 0.625
Cl 0.024 0.934 0.583
Cl 0.617 0.632 0.548
Cl 0.652 0.240 0.515
Cl 0.199 0.169 0.464
Cl 0.543 0.862 0.515
Cl 0.854 0.850 0.794
Cl 0.330 0.929 0.851
Cl 0.105 0.973 0.167
Cl 0.824 0.008 0.892
Na has 6 Cl at 2.71–2.99 Å; Ti has 4 Br/Cl at 2.17–2.32 Å; Al has 4 Cl at 2.07–2.30 Å.
By those neighbours, no two Na share an anion; no two Ti share an anion; the Al polyhedra share corners with one another and form isolated groups. All the bonds between cations and anions together form isolated groups and sheets.

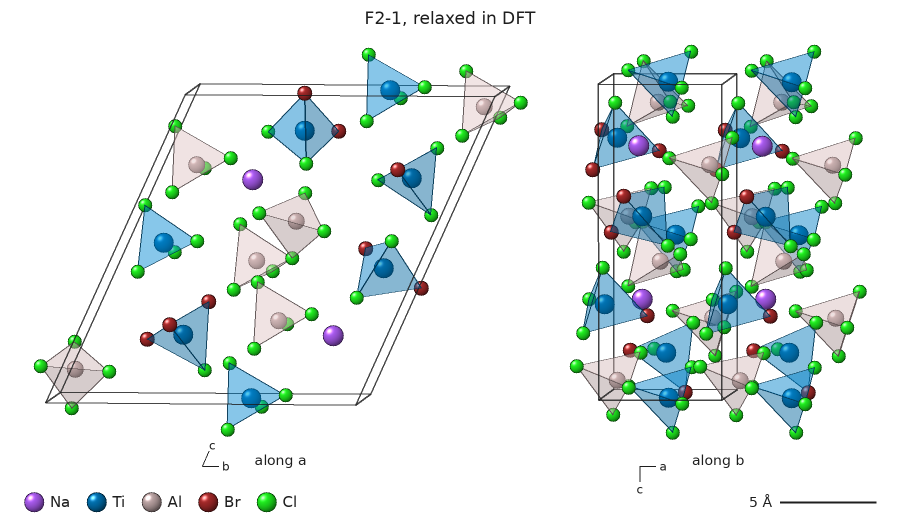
F2-1, relaxed in DFT, seen along a (left) and along b (right), with its conventional cell outlined. Polyhedra are drawn round Ti and Al, and the bonds of Na are left out.

Volume 29.91 Å³/atom. Energy +0.1 meV/atom above DFT's lowest, where the learned potential had +0.1 above its own lowest of these.
On the final k-mesh, 4×2×2, the largest force is 0.018 eV/Å.
The gap is 2.78 eV, and the smallest direct one 2.82 eV.
The valence top lies at k = (0.500, 0.000, 0.000) in the calculated cell's axes, and is 98% Br p. Its inverse masses along x, y and z are 0.91, 0.01 and 0.00 per electron mass.
The conduction bottom lies at k = (0.000, 0.000, 0.000) in the calculated cell's axes, and is 88% Ti d, 7% Br p and 4% Cl p. Its inverse masses along x, y and z are 0.25, 0.00 and 0.00 per electron mass.
The relaxation and the bands in r²SCAN+rVV10 took 1701 s on 60 CPU cores (AMD EPYC), not counting earlier runs of it.
In our DFT code, on that code's own k-mesh, r²SCAN without rVV10 gives a gap of 2.86 eV and the hybrid with 36.6% exact exchange 5.63 eV. That share is 1/ε∞, with ε∞ = 2.73 from r²SCAN's linear response for F1-1, since this one's own ε∞ wasn't calculated. Adding the shift gives 5.55 eV.
The density of states per eV and atom, smeared by 0.1 eV, against the energy in eV from the valence top. An orbital's share counts only what lies in the atoms' spheres. Energies with no states are left out. Columns: total, Cl p, Ti d, Br p.
-6.0: 0.04 0.01 0.00 0.00
-5.8: 0.26 0.07 0.00 0.00
-5.6: 0.05 0.01 0.00 0.00
-5.4: 0.04 0.01 0.00 0.00
-5.2: 0.25 0.07 0.00 0.00
-5.0: 0.06 0.02 0.00 0.00
-4.8: 0.09 0.02 0.00 0.00
-4.6: 0.24 0.06 0.00 0.00
-4.4: 0.02 0.01 0.00 0.00
-4.2: 0.01 0.00 0.00 0.00
-4.0: 0.21 0.07 0.00 0.00
-3.8: 0.36 0.12 0.00 0.00
-3.6: 0.35 0.12 0.00 0.00
-3.4: 0.47 0.16 0.00 0.01
-3.2: 0.93 0.31 0.02 0.02
-3.0: 1.19 0.39 0.05 0.03
-2.8: 1.50 0.48 0.10 0.05
-2.6: 1.40 0.43 0.11 0.08
-2.4: 1.46 0.42 0.09 0.13
-2.2: 1.60 0.45 0.10 0.17
-2.0: 1.38 0.38 0.07 0.18
-1.8: 1.34 0.39 0.06 0.15
-1.6: 1.40 0.45 0.05 0.13
-1.4: 1.35 0.44 0.03 0.12
-1.2: 1.48 0.52 0.02 0.12
-1.0: 1.75 0.62 0.02 0.16
-0.8: 1.54 0.51 0.02 0.20
-0.6: 1.14 0.29 0.01 0.29
-0.4: 0.61 0.09 0.01 0.26
-0.2: 0.19 0.01 0.00 0.10
0.0: 0.05 0.00 0.00 0.03
2.6: 0.03 0.00 0.02 0.00
2.8: 0.46 0.02 0.31 0.03
3.0: 0.93 0.05 0.63 0.03
3.2: 0.62 0.03 0.42 0.03
3.4: 0.28 0.01 0.16 0.02
3.6: 0.91 0.05 0.53 0.06
3.8: 1.46 0.11 0.86 0.06
4.0: 0.47 0.04 0.28 0.02
4.2: 0.01 0.00 0.00 0.00
5.4: 0.01 0.00 0.00 0.00
5.6: 0.03 0.00 0.00 0.00
5.8: 0.10 0.01 0.00 0.00
6.0: 0.16 0.02 0.00 0.00
6.2: 0.19 0.02 0.00 0.00
6.4: 0.23 0.02 0.00 0.00
6.6: 0.28 0.03 0.00 0.00
6.8: 0.23 0.02 0.00 0.00
7.0: 0.36 0.03 0.00 0.00
7.2: 0.45 0.03 0.00 0.00
7.4: 0.46 0.03 0.00 0.00
7.6: 0.53 0.04 0.00 0.00
7.8: 0.52 0.04 0.00 0.00
8.0: 0.48 0.03 0.00 0.00
8.2: 0.48 0.03 0.00 0.00
8.4: 0.46 0.03 0.00 0.01

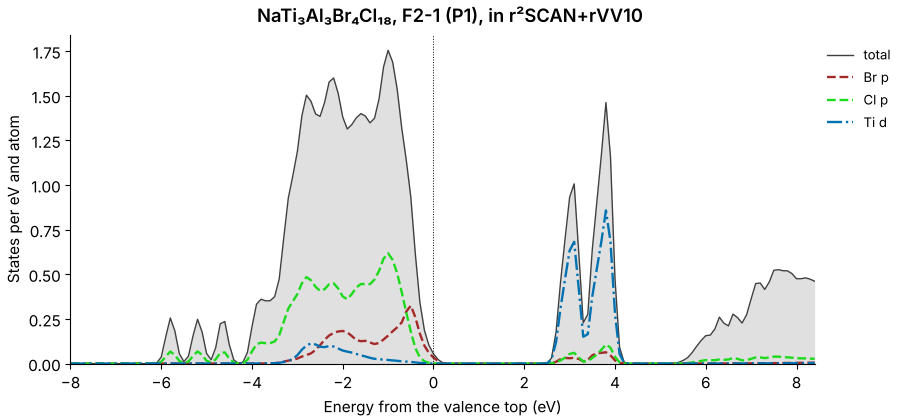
Density of states of F2-1, smeared by 0.1 eV. The gap on the k-mesh is 2.78 eV. The valence top has most weight on Br p, and the conduction bottom on Ti d. No bands along a path were calculated for this cell of 58 atoms.

F2-251, an ordering of polymorph F2, has 58 atoms in the cell that was calculated.
Its relaxation, from the learned potential's structure, with the volume in Å³/atom, the pressure in GPa, the largest force in eV/Å and the energy in meV/atom above the last step's:
30.012 +0.57 3.255 +21.75
30.616 +0.40 3.227 +21.96
30.025 +0.30 0.730 +2.00
30.037 +0.14 0.400 +1.13
30.009 +0.07 0.092 +0.17
29.928 +0.05 0.280 +0.61
29.971 +0.07 0.048 +0.02
29.966 +0.07 0.066 +0.04
29.943 +0.07 0.029 0.00
Relaxed:
P1; a 6.460, b 16.638, c 17.979, α 64.5, β 86.7, γ 84.9
Na 0.262 0.317 0.702
Na 0.297 0.804 0.203
Ti 0.067 0.305 0.201
Ti 0.524 0.639 0.003
Ti 0.483 0.416 0.868
Ti 0.038 0.818 0.705
Ti 0.517 0.134 0.500
Ti 0.335 0.874 0.416
Al 0.446 0.520 0.571
Al 0.175 0.442 0.434
Al 0.849 0.623 0.265
Al 0.361 0.023 0.091
Al 0.138 0.953 0.940
Al 0.811 0.134 0.769
Br 0.924 0.192 0.182
Br 0.215 0.523 0.855
Br 0.068 0.432 0.077
Br 0.626 0.366 0.996
Br 0.894 0.703 0.690
Br 0.072 0.777 0.466
Br 0.513 0.016 0.629
Br 0.550 0.859 0.520
Cl 0.093 0.840 0.053
Cl 0.032 0.592 0.180
Cl 0.707 0.613 0.909
Cl 0.386 0.264 0.240
Cl 0.524 0.646 0.243
Cl 0.242 0.067 0.960
Cl 0.360 0.301 0.861
Cl 0.919 0.236 0.797
Cl 0.614 0.394 0.605
Cl 0.720 0.471 0.772
Cl 0.541 0.519 0.118
Cl 0.476 0.138 0.087
Cl 0.647 0.749 0.017
Cl 0.202 0.674 0.965
Cl 0.878 0.337 0.291
Cl 0.354 0.418 0.345
Cl 0.186 0.503 0.653
Cl 0.854 0.498 0.389
Cl 0.124 0.336 0.550
Cl 0.999 0.104 0.685
Cl 0.701 0.096 0.413
Cl 0.358 0.777 0.744
Cl 0.487 0.155 0.747
Cl 0.298 0.556 0.447
Cl 0.520 0.840 0.325
Cl 0.963 0.722 0.294
Cl 0.207 0.011 0.357
Cl 0.587 0.916 0.104
Cl 0.032 0.933 0.586
Cl 0.628 0.628 0.543
Cl 0.656 0.244 0.509
Cl 0.198 0.171 0.459
Cl 0.856 0.849 0.796
Cl 0.329 0.931 0.853
Cl 0.102 0.972 0.171
Cl 0.819 0.008 0.893
Na has 6 Cl at 2.71–2.99 Å; Ti has 4 Br/Cl at 2.17–2.32 Å; Al has 4 Cl at 2.07–2.30 Å.
By those neighbours, no two Na share an anion; no two Ti share an anion; the Al polyhedra share corners with one another and form isolated groups. All the bonds between cations and anions together form isolated groups and sheets.

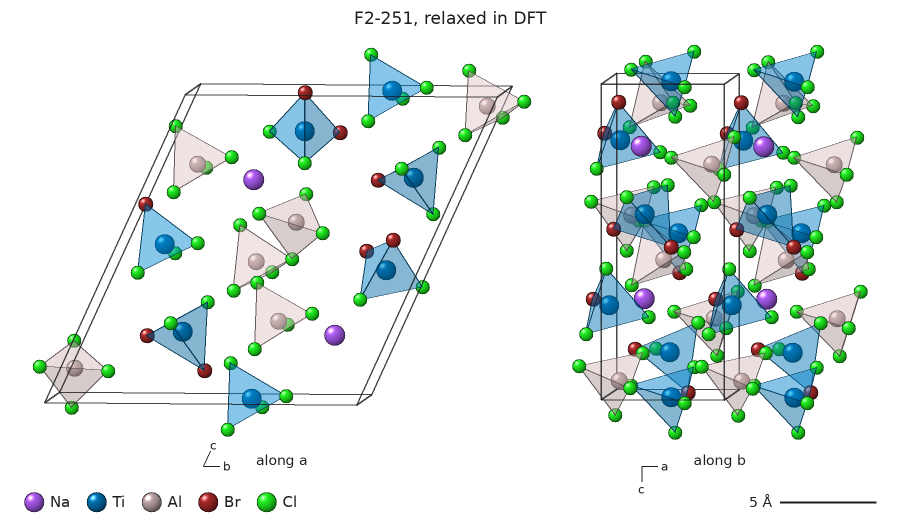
F2-251, relaxed in DFT, seen along a (left) and along b (right), with its conventional cell outlined. Polyhedra are drawn round Ti and Al, and the bonds of Na are left out.

Volume 29.94 Å³/atom. Energy +0.9 meV/atom above DFT's lowest, where the learned potential had +0.9 above its own lowest of these.
On the final k-mesh, 4×2×2, the largest force is 0.028 eV/Å.
The gap is 2.97 eV, and the smallest direct one 2.98 eV.
The valence top lies at k = (0.500, 0.000, 0.000) in the calculated cell's axes, and is 87% Br p and 11% Cl p. Its inverse masses along x, y and z are 0.08, 0.10 and 0.10 per electron mass.
The conduction bottom lies at k = (0.000, 0.000, 0.000) in the calculated cell's axes, and is 88% Ti d, 7% Br p and 4% Cl p. Its inverse masses along x, y and z are 0.24, 0.00 and 0.00 per electron mass.
The relaxation and the bands in r²SCAN+rVV10 took 14856 s on 16 CPU cores (AMD EPYC).
In our DFT code, on that code's own k-mesh, r²SCAN without rVV10 gives a gap of 2.98 eV and the hybrid with 36.6% exact exchange 5.79 eV. That share is 1/ε∞, with ε∞ = 2.73 from r²SCAN's linear response for F1-1, since this one's own ε∞ wasn't calculated. Adding the shift gives 5.78 eV.
The density of states per eV and atom, smeared by 0.1 eV, against the energy in eV from the valence top. An orbital's share counts only what lies in the atoms' spheres. Energies with no states are left out. Columns: total, Ti d, Cl p, Br p.
-5.8: 0.02 0.00 0.01 0.00
-5.6: 0.25 0.00 0.07 0.00
-5.4: 0.07 0.00 0.02 0.00
-5.2: 0.03 0.00 0.01 0.00
-5.0: 0.24 0.00 0.07 0.00
-4.8: 0.07 0.00 0.02 0.00
-4.6: 0.07 0.00 0.02 0.00
-4.4: 0.25 0.00 0.07 0.00
-4.2: 0.03 0.00 0.01 0.00
-4.0: 0.01 0.00 0.00 0.00
-3.8: 0.18 0.00 0.06 0.00
-3.6: 0.37 0.00 0.12 0.00
-3.4: 0.35 0.00 0.11 0.00
-3.2: 0.46 0.00 0.15 0.01
-3.0: 0.90 0.01 0.30 0.02
-2.8: 1.11 0.04 0.36 0.03
-2.6: 1.51 0.10 0.49 0.05
-2.4: 1.39 0.10 0.42 0.08
-2.2: 1.46 0.10 0.42 0.13
-2.0: 1.57 0.10 0.44 0.17
-1.8: 1.47 0.08 0.39 0.20
-1.6: 1.41 0.07 0.40 0.17
-1.4: 1.41 0.05 0.46 0.12
-1.2: 1.29 0.03 0.44 0.09
-1.0: 1.53 0.02 0.54 0.11
-0.8: 1.69 0.02 0.61 0.13
-0.6: 1.48 0.01 0.49 0.20
-0.4: 1.03 0.01 0.27 0.24
-0.2: 0.72 0.01 0.10 0.30
0.0: 0.37 0.01 0.04 0.18
0.2: 0.02 0.00 0.00 0.01
2.8: 0.03 0.02 0.00 0.00
3.0: 0.44 0.30 0.02 0.02
3.2: 0.84 0.57 0.05 0.03
3.4: 0.70 0.48 0.04 0.03
3.6: 0.31 0.19 0.02 0.02
3.8: 0.86 0.51 0.05 0.06
4.0: 1.31 0.77 0.10 0.05
4.2: 0.65 0.38 0.05 0.03
4.4: 0.03 0.02 0.00 0.00
5.6: 0.01 0.00 0.00 0.00
5.8: 0.03 0.00 0.00 0.00
6.0: 0.09 0.00 0.01 0.00
6.2: 0.16 0.00 0.02 0.00
6.4: 0.18 0.00 0.02 0.00
6.6: 0.23 0.00 0.02 0.00
6.8: 0.27 0.00 0.03 0.00
7.0: 0.22 0.00 0.02 0.00
7.2: 0.34 0.00 0.02 0.00
7.4: 0.47 0.00 0.04 0.00
7.6: 0.44 0.00 0.03 0.00
7.8: 0.53 0.00 0.04 0.00
8.0: 0.53 0.00 0.04 0.00
8.2: 0.47 0.00 0.03 0.00
8.4: 0.49 0.00 0.03 0.01
8.6: 0.46 0.00 0.03 0.01

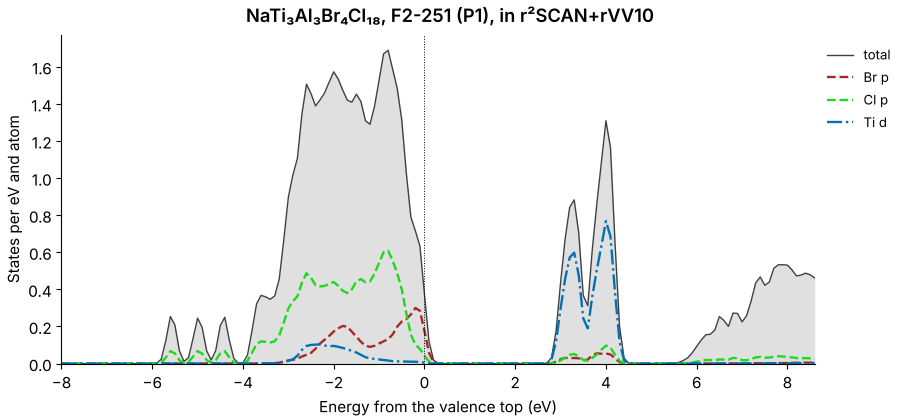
Density of states of F2-251, smeared by 0.1 eV. The gap on the k-mesh is 2.97 eV. The valence top has most weight on Br p, and the conduction bottom on Ti d. No bands along a path were calculated for this cell of 58 atoms.
